# Powder patterns and thermal motion: TlPPo3, polymorph S70

DFT here is VASP in r²SCAN+rVV10.

The nominal charges in TlPPo3 are Tl +1, P +5 and Po -2.

The potential here is PET-MAD (pet-mad-s v1.6.0), an open one that learned r²SCAN and covers these elements. It has no spin–orbit coupling, and no bar covers that. Po is given a mass of 208.98, and the heat and damage of radioactive decay are left out.

A powder pattern is how a laboratory would recognise the phase. The lines' places follow from the cell by Bragg's law, λ = 2d sin θ, and their strengths from the structure factor F = Σ f·exp(−2π² g·U·g)·exp(2πi g·r), summed over the atoms. Here g is the reciprocal vector of length 1/d, r an atom's place, U its tensor of mean square displacements, and f its scattering strength. For X-rays f starts at the atomic number and falls with sin θ/λ, and for neutrons it's a fixed length, which doesn't grow with the atomic number. Both come from standard tables for neutral, natural atoms. The wavelength is set to λ = 1.5406 Å (copper Kα₁) throughout.

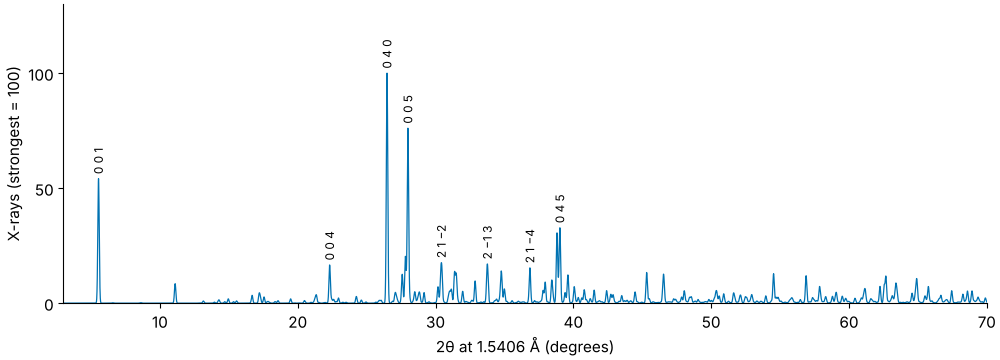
The calculated powder pattern of S70, for X-rays. Lines are given a full width of 0.12°, and some strong peaks are labelled, in the conventional cell of S70, by the reflection that adds the most at their top.

## Polymorph S70

DFT's static cell, in P1, has a = 6.480, b = 13.720 and c = 15.952 Å, with α = 89.6°, β = 86.5° and γ = 78.7°. No thermal expansion could be calculated for it, so that cell is used, and a warm sample's lines would shift.

Its harmonic phonons in PET-MAD aren't all real as interpolated, so no thermal factors are applied, and the lines at high angles are too strong.

### The strongest X-ray line, worked through

For 0 4 0, d = 3.3631 Å, so 2θ = 26.48° and sin θ/λ = 0.1487 per Å. Each element's sum is over its atoms in the calculated cell of 40, and holds their phases.

| Element | f (electrons) | Sum, real part | Imaginary part |
| --- | --- | --- | --- |
| P | 11.67 | −0.755 | −2.565 |
| Tl | 73.01 | −2.524 | −7.464 |
| Po | 75.22 | −8.279 | −22.336 |

Adding f times each sum gives |F| = 2398.2 electrons. The line's strength is |F|² times the number of equivalent reflections, 2, times the Lorentz and polarisation factor (1 + cos²2θ)/(sin²θ·cos θ) = 35.3.

### Lines

From 2θ = 3.1° to 70°, 154 distinct reflections reach 1% of the strongest for X-rays. These are the 150 strongest. Reflections that overlap are listed apart.

| h k l | d (Å) | 2θ (°) | Equivalents | X-ray F (electrons) | X-ray strength (strongest = 100) |
| --- | --- | --- | --- | --- | --- |
| 0 0 1 | 15.9220 | 5.55 | 2 | 359.0 | 54.1 |
| 0 0 2 | 7.9610 | 11.11 | 2 | 285.6 | 8.5 |
| 1 1 1 | 5.9161 | 14.96 | 2 | 181.5 | 1.9 |
| 0 0 3 | 5.3073 | 16.69 | 2 | 274.1 | 3.4 |
| 0 2 −2 | 5.1513 | 17.20 | 2 | 196.6 | 1.6 |
| 1 −1 1 | 5.1510 | 17.20 | 2 | 199.6 | 1.7 |
| 0 2 2 | 5.1245 | 17.29 | 2 | 226.1 | 2.2 |
| 1 1 2 | 5.0477 | 17.56 | 2 | 256.4 | 2.7 |
| 1 −1 2 | 4.5518 | 19.49 | 2 | 237.3 | 1.9 |
| −1 1 2 | 4.3317 | 20.49 | 2 | 190.2 | 1.1 |
| 0 2 −3 | 4.1772 | 21.25 | 2 | 254.3 | 1.8 |
| 1 1 3 | 4.1590 | 21.35 | 2 | 285.7 | 2.2 |
| 0 2 3 | 4.1558 | 21.36 | 2 | 208.6 | 1.2 |
| 0 0 4 | 3.9805 | 22.32 | 2 | 814.0 | 16.5 |
| 1 0 −3 | 3.9531 | 22.47 | 2 | 230.2 | 1.3 |
| 1 1 −3 | 3.9296 | 22.61 | 2 | 257.3 | 1.6 |
| 1 −1 3 | 3.8711 | 22.96 | 2 | 309.1 | 2.2 |
| −1 1 3 | 3.6693 | 24.24 | 2 | 240.5 | 1.2 |
| 1 3 2 | 3.6653 | 24.26 | 2 | 280.4 | 1.6 |
| 1 2 −3 | 3.6136 | 24.62 | 2 | 256.8 | 1.3 |
| 0 2 4 | 3.4177 | 26.05 | 2 | 255.4 | 1.2 |
| 0 4 0 | 3.3631 | 26.48 | 2 | 2398.2 | 100.0 |
| 0 4 −1 | 3.2940 | 27.05 | 2 | 391.6 | 2.5 |
| 0 4 1 | 3.2870 | 27.11 | 2 | 404.1 | 2.7 |
| 1 3 3 | 3.2774 | 27.19 | 2 | 267.3 | 1.2 |
| 2 1 0 | 3.2312 | 27.58 | 2 | 857.1 | 11.7 |
| 2 1 1 | 3.2049 | 27.81 | 2 | 1135.2 | 20.2 |
| 0 0 5 | 3.1844 | 28.00 | 2 | 2217.1 | 76.0 |
| 1 3 −3 | 3.1709 | 28.12 | 2 | 270.2 | 1.1 |
| 2 1 −1 | 3.1298 | 28.50 | 2 | 566.2 | 4.8 |
| 0 1 −5 | 3.1024 | 28.75 | 2 | 342.1 | 1.7 |
| 0 1 5 | 3.0951 | 28.82 | 2 | 345.3 | 1.7 |
| 0 4 2 | 3.0921 | 28.85 | 2 | 418.6 | 2.5 |
| 2 1 2 | 3.0596 | 29.16 | 2 | 523.7 | 3.9 |
| 2 −1 0 | 2.9590 | 30.18 | 2 | 702.6 | 6.5 |
| 2 −1 1 | 2.9400 | 30.38 | 2 | 924.8 | 11.1 |
| 2 1 −2 | 2.9325 | 30.46 | 2 | 994.8 | 12.8 |
| 1 −3 3 | 2.8884 | 30.93 | 2 | 339.5 | 1.4 |
| −2 1 1 | 2.8793 | 31.03 | 2 | 551.5 | 3.8 |
| 2 3 0 | 2.8683 | 31.16 | 2 | 643.1 | 5.1 |
| 2 3 1 | 2.8487 | 31.38 | 2 | 960.5 | 11.2 |
| 0 4 −3 | 2.8476 | 31.39 | 2 | 380.8 | 1.8 |
| 2 1 3 | 2.8377 | 31.50 | 2 | 986.7 | 11.7 |
| 2 3 −1 | 2.7977 | 31.96 | 2 | 578.2 | 3.9 |
| −2 1 2 | 2.7225 | 32.87 | 2 | 935.7 | 9.6 |
| 2 3 −2 | 2.6550 | 33.73 | 2 | 909.7 | 8.6 |
| 2 −1 3 | 2.6507 | 33.79 | 2 | 985.7 | 10.0 |
| 0 3 −5 | 2.6028 | 34.43 | 2 | 341.6 | 1.2 |
| 2 3 3 | 2.5798 | 34.75 | 2 | 968.1 | 9.1 |
| 0 4 −4 | 2.5757 | 34.80 | 2 | 809.7 | 6.3 |
| 0 4 4 | 2.5622 | 34.99 | 2 | 787.8 | 5.9 |
| 2 1 −4 | 2.4372 | 36.85 | 2 | 1323.6 | 14.9 |
| 2 −3 0 | 2.3779 | 37.80 | 2 | 822.4 | 5.5 |
| 2 −3 1 | 2.3687 | 37.96 | 2 | 1044.5 | 8.7 |
| 2 1 5 | 2.3404 | 38.43 | 2 | 1092.0 | 9.3 |
| −2 3 1 | 2.3353 | 38.52 | 2 | 599.0 | 2.8 |
| 0 4 −5 | 2.3184 | 38.81 | 2 | 1982.1 | 29.9 |
| −2 1 4 | 2.3114 | 38.93 | 2 | 714.7 | 3.9 |
| 2 −3 2 | 2.3094 | 38.97 | 2 | 432.4 | 1.4 |
| 0 4 5 | 2.3062 | 39.02 | 2 | 2019.8 | 30.7 |
| 2 5 0 | 2.2850 | 39.40 | 2 | 778.3 | 4.5 |
| 2 5 1 | 2.2744 | 39.59 | 2 | 1064.9 | 8.3 |
| 2 3 −4 | 2.2719 | 39.64 | 2 | 733.3 | 3.9 |
| 2 5 −1 | 2.2493 | 40.05 | 2 | 441.3 | 1.4 |
| −2 3 2 | 2.2487 | 40.06 | 2 | 897.1 | 5.7 |
| 2 −1 5 | 2.2333 | 40.35 | 2 | 562.4 | 2.2 |
| 2 5 2 | 2.2196 | 40.61 | 2 | 524.3 | 1.9 |
| 2 −3 3 | 2.2104 | 40.79 | 2 | 901.2 | 5.5 |
| 2 1 −5 | 2.2021 | 40.95 | 2 | 437.2 | 1.3 |
| 2 3 5 | 2.1883 | 41.22 | 2 | 526.8 | 1.8 |
| 2 5 −2 | 2.1737 | 41.51 | 2 | 925.2 | 5.6 |
| 2 5 3 | 2.1294 | 42.41 | 2 | 923.1 | 5.3 |
| 2 1 6 | 2.1148 | 42.72 | 2 | 729.8 | 3.3 |
| −2 1 5 | 2.1075 | 42.88 | 2 | 748.8 | 3.4 |
| 2 3 −5 | 2.0784 | 43.51 | 2 | 680.9 | 2.7 |
| 2 −1 6 | 2.0352 | 44.48 | 2 | 910.8 | 4.7 |
| 2 3 6 | 2.0002 | 45.30 | 2 | 963.1 | 5.0 |
| −2 3 4 | 1.9991 | 45.33 | 2 | 1265.4 | 8.6 |
| 2 1 −6 | 1.9921 | 45.50 | 2 | 532.0 | 1.5 |
| 2 −3 5 | 1.9512 | 46.50 | 2 | 1090.3 | 6.0 |
| 2 5 −4 | 1.9488 | 46.57 | 2 | 1288.1 | 8.4 |
| −2 1 6 | 1.9209 | 47.28 | 2 | 600.9 | 1.8 |
| 2 1 7 | 1.9156 | 47.42 | 2 | 534.4 | 1.4 |
| 2 3 −6 | 1.8995 | 47.85 | 2 | 616.9 | 1.8 |
| 2 5 5 | 1.8922 | 48.05 | 2 | 1034.3 | 5.0 |
| 2 −5 0 | 1.8775 | 48.45 | 2 | 651.8 | 2.0 |
| 2 −5 1 | 1.8732 | 48.56 | 2 | 755.2 | 2.6 |
| 2 −3 6 | 1.8152 | 50.22 | 2 | 652.8 | 1.8 |
| −2 5 2 | 1.8113 | 50.34 | 2 | 860.1 | 3.1 |
| 2 1 −7 | 1.8089 | 50.41 | 2 | 775.8 | 2.5 |
| 2 7 0 | 1.8086 | 50.42 | 2 | 503.0 | 1.1 |
| 2 7 1 | 1.8030 | 50.58 | 2 | 854.0 | 3.1 |
| 2 −5 3 | 1.7925 | 50.90 | 2 | 886.8 | 3.2 |
| 0 0 9 | 1.7691 | 51.62 | 2 | 953.2 | 3.6 |
| 2 5 6 | 1.7663 | 51.71 | 2 | 674.7 | 1.8 |
| −2 1 7 | 1.7548 | 52.08 | 2 | 687.0 | 1.9 |
| 2 7 −2 | 1.7524 | 52.15 | 2 | 793.2 | 2.5 |
| 2 1 8 | 1.7426 | 52.47 | 2 | 742.8 | 2.1 |
| 2 3 −7 | 1.7389 | 52.59 | 2 | 671.7 | 1.7 |
| −2 3 6 | 1.7297 | 52.89 | 2 | 564.8 | 1.2 |
| 2 7 3 | 1.7277 | 52.96 | 2 | 848.4 | 2.7 |
| 2 −1 8 | 1.6977 | 53.97 | 2 | 781.0 | 2.2 |
| 0 8 0 | 1.6815 | 54.53 | 2 | 1886.0 | 12.6 |
| 2 3 8 | 1.6763 | 54.71 | 2 | 767.0 | 2.1 |
| −2 5 4 | 1.6726 | 54.85 | 2 | 642.1 | 1.4 |
| 2 7 −4 | 1.6284 | 56.46 | 2 | 689.4 | 1.6 |
| 4 2 1 | 1.6173 | 56.89 | 2 | 1899.0 | 11.6 |
| −2 3 7 | 1.6052 | 57.35 | 2 | 705.1 | 1.6 |
| 4 2 2 | 1.6025 | 57.46 | 2 | 592.8 | 1.1 |
| 0 0 10 | 1.5922 | 57.87 | 2 | 1413.7 | 6.2 |
| −2 5 5 | 1.5898 | 57.96 | 2 | 680.4 | 1.4 |
| 2 5 −7 | 1.5811 | 58.31 | 2 | 737.6 | 1.7 |
| 0 4 −9 | 1.5691 | 58.80 | 2 | 942.5 | 2.6 |
| 2 −3 8 | 1.5640 | 59.01 | 2 | 705.8 | 1.5 |
| 0 4 9 | 1.5623 | 59.08 | 2 | 905.6 | 2.4 |
| 2 −5 6 | 1.5622 | 59.09 | 2 | 715.5 | 1.5 |
| 0 8 −4 | 1.5519 | 59.52 | 2 | 758.2 | 1.7 |
| 0 8 4 | 1.5461 | 59.77 | 2 | 717.9 | 1.5 |
| 2 5 8 | 1.5310 | 60.42 | 2 | 700.7 | 1.4 |
| 4 2 −3 | 1.5200 | 60.90 | 2 | 858.9 | 2.0 |
| 2 −7 0 | 1.5166 | 61.05 | 2 | 729.6 | 1.5 |
| 2 7 6 | 1.5156 | 61.09 | 2 | 862.0 | 2.0 |
| 2 −7 1 | 1.5146 | 61.14 | 2 | 891.1 | 2.2 |
| 2 1 −9 | 1.5134 | 61.19 | 2 | 1150.2 | 3.6 |
| 0 8 −5 | 1.4902 | 62.25 | 2 | 1601.7 | 6.7 |
| 0 8 5 | 1.4837 | 62.55 | 2 | 1665.2 | 7.2 |
| 4 −2 1 | 1.4811 | 62.68 | 2 | 1795.9 | 8.3 |
| −2 7 2 | 1.4808 | 62.69 | 2 | 758.9 | 1.5 |
| 2 −7 3 | 1.4713 | 63.14 | 2 | 762.4 | 1.5 |
| 2 9 0 | 1.4679 | 63.31 | 2 | 669.3 | 1.1 |
| 4 2 −4 | 1.4662 | 63.38 | 2 | 1587.2 | 6.3 |
| 2 9 1 | 1.4647 | 63.46 | 2 | 928.5 | 2.2 |
| 2 1 10 | 1.4640 | 63.49 | 2 | 1014.4 | 2.6 |
| 0 4 −10 | 1.4420 | 64.58 | 2 | 1302.1 | 4.1 |
| 2 9 −2 | 1.4376 | 64.80 | 2 | 795.3 | 1.5 |
| 0 4 10 | 1.4361 | 64.87 | 2 | 1362.3 | 4.4 |
| 4 6 1 | 1.4350 | 64.93 | 2 | 1739.5 | 7.2 |
| 2 9 3 | 1.4232 | 65.54 | 2 | 814.0 | 1.6 |
| 4 2 6 | 1.4189 | 65.76 | 2 | 1690.5 | 6.7 |
| −4 2 3 | 1.4042 | 66.54 | 2 | 831.6 | 1.6 |
| −2 7 4 | 1.4018 | 66.67 | 2 | 1134.5 | 2.9 |
| 2 −5 8 | 1.3937 | 67.11 | 2 | 700.8 | 1.1 |
| −2 3 9 | 1.3875 | 67.45 | 2 | 1133.8 | 2.8 |
| 2 −7 5 | 1.3873 | 67.45 | 2 | 1017.5 | 2.3 |
| 2 5 −9 | 1.3729 | 68.26 | 2 | 1153.5 | 2.9 |
| 2 9 −4 | 1.3670 | 68.59 | 2 | 1171.8 | 2.9 |
| 4 6 −3 | 1.3668 | 68.61 | 2 | 883.2 | 1.7 |
| −4 2 4 | 1.3612 | 68.93 | 2 | 1518.0 | 4.9 |
| 2 −3 10 | 1.3537 | 69.36 | 2 | 1039.7 | 2.3 |
| 2 9 5 | 1.3449 | 69.89 | 2 | 926.4 | 1.8 |

## Limits

Texture, absorption, anomalous scattering and diffuse scattering are left out. The peaks' angles have no error bar, since PET-MAD's relaxed structure is too far from DFT's for their lines to be compared. No thermal factors or expansion could be calculated for S70, since too many of its interpolated phonons in PET-MAD are imaginary. No neutron scattering length is tabulated for Po in pymatgen, so there is no neutron pattern.
